# Raman spectra of a single crystal: Mn3Sn2SO9, polymorph S1

The nominal charges in Mn3Sn2SO9 are Mn +4, Sn +4, S -2 and O -2.

The modes are from r²SCAN+rVV10 with a Hubbard U of 3.07 eV on Mn, and the response to a field from HSE06, in our DFT code. The log of the vibrations tells of the spins and the U.

A single crystal shows a mode's Raman tensor entry by entry. With the laser polarised along i and the analyser along j, a line's area goes as the square of the entry ij, summed over a degenerate mode's partners, times (ν₀ − ν)⁴ (n + 1)/ν, as in a powder. So turning the crystal sorts the lines by symmetry. The tensors are those calculated for the Raman spectrum, in the Cartesian axes of the relaxed cell, and are printed in its log.

The largest area is that of the mode at 612 cm⁻¹ (A) in the geometry xx, where the squared entry is 9.2612 Å⁴/amu. With that as 100, at 532 nm and 300 K, the areas are:

| cm⁻¹ | Symmetry | xx | yy | zz | yz | xz | xy |
| --- | --- | --- | --- | --- | --- | --- | --- |
| 75.7 | B | 0.0 | 0.0 | 0.0 | 0.0 | 2.7 | 0.8 |
| 82.3 | B | 0.0 | 0.0 | 0.0 | 0.0 | 5.9 | 6.9 |
| 89.5 | A | 0.2 | 0.0 | 1.1 | 7.1 | 0.0 | 0.0 |
| 96.0 | B | 0.0 | 0.0 | 0.0 | 0.0 | 3.8 | 0.2 |
| 97.2 | A | 0.2 | 1.0 | 7.1 | 5.4 | 0.0 | 0.0 |
| 110.0 | B | 0.0 | 0.0 | 0.0 | 0.0 | 0.3 | 1.2 |
| 113.1 | A | 0.8 | 0.1 | 1.9 | 2.0 | 0.0 | 0.0 |
| 117.4 | B | 0.0 | 0.0 | 0.0 | 0.0 | 0.2 | 0.6 |
| 125.8 | B | 0.0 | 0.0 | 0.0 | 0.0 | 0.2 | 0.1 |
| 128.9 | A | 0.9 | 1.2 | 0.9 | 0.0 | 0.0 | 0.0 |
| 131.5 | A | 18.5 | 11.4 | 0.0 | 0.3 | 0.0 | 0.0 |
| 133.6 | B | 0.0 | 0.0 | 0.0 | 0.0 | 1.1 | 0.6 |
| 142.2 | A | 0.0 | 3.5 | 1.9 | 0.1 | 0.0 | 0.0 |
| 146.5 | A | 0.7 | 6.3 | 0.5 | 0.5 | 0.0 | 0.0 |
| 151.2 | B | 0.0 | 0.0 | 0.0 | 0.0 | 0.4 | 0.0 |
| 155.5 | A | 0.1 | 2.8 | 0.6 | 0.1 | 0.0 | 0.0 |
| 158.6 | B | 0.0 | 0.0 | 0.0 | 0.0 | 0.0 | 0.6 |
| 165.7 | A | 6.7 | 5.5 | 0.7 | 0.0 | 0.0 | 0.0 |
| 169.5 | B | 0.0 | 0.0 | 0.0 | 0.0 | 1.1 | 0.5 |
| 173.9 | A | 0.1 | 7.0 | 0.2 | 0.0 | 0.0 | 0.0 |
| 182.1 | A | 0.1 | 6.6 | 4.4 | 0.0 | 0.0 | 0.0 |
| 188.5 | B | 0.0 | 0.0 | 0.0 | 0.0 | 0.0 | 2.2 |
| 194.7 | A | 3.2 | 3.2 | 3.1 | 0.1 | 0.0 | 0.0 |
| 202.8 | B | 0.0 | 0.0 | 0.0 | 0.0 | 1.0 | 1.2 |
| 210.1 | A | 0.5 | 2.1 | 7.7 | 0.3 | 0.0 | 0.0 |
| 210.6 | B | 0.0 | 0.0 | 0.0 | 0.0 | 0.1 | 0.3 |
| 212.8 | B | 0.0 | 0.0 | 0.0 | 0.0 | 0.1 | 1.7 |
| 224.0 | B | 0.0 | 0.0 | 0.0 | 0.0 | 0.6 | 0.0 |
| 224.7 | A | 1.7 | 2.9 | 1.6 | 0.5 | 0.0 | 0.0 |
| 230.8 | A | 1.2 | 1.2 | 1.2 | 1.1 | 0.0 | 0.0 |
| 233.3 | B | 0.0 | 0.0 | 0.0 | 0.0 | 0.4 | 2.0 |
| 239.9 | A | 7.3 | 4.3 | 0.5 | 0.0 | 0.0 | 0.0 |
| 242.2 | B | 0.0 | 0.0 | 0.0 | 0.0 | 0.6 | 0.7 |
| 247.7 | A | 4.0 | 0.3 | 0.4 | 0.0 | 0.0 | 0.0 |
| 252.8 | B | 0.0 | 0.0 | 0.0 | 0.0 | 0.1 | 0.2 |
| 253.1 | A | 1.7 | 6.4 | 6.4 | 1.3 | 0.0 | 0.0 |
| 274.5 | A | 11.7 | 3.8 | 0.6 | 2.6 | 0.0 | 0.0 |
| 276.8 | B | 0.0 | 0.0 | 0.0 | 0.0 | 0.4 | 0.3 |
| 280.7 | A | 1.0 | 0.4 | 0.8 | 0.0 | 0.0 | 0.0 |
| 283.1 | B | 0.0 | 0.0 | 0.0 | 0.0 | 0.0 | 1.0 |
| 292.2 | B | 0.0 | 0.0 | 0.0 | 0.0 | 3.4 | 1.5 |
| 302.4 | A | 0.3 | 0.0 | 0.4 | 0.4 | 0.0 | 0.0 |
| 304.4 | B | 0.0 | 0.0 | 0.0 | 0.0 | 0.9 | 1.1 |
| 308.0 | B | 0.0 | 0.0 | 0.0 | 0.0 | 0.1 | 0.0 |
| 316.1 | A | 0.1 | 4.5 | 0.0 | 0.8 | 0.0 | 0.0 |
| 318.4 | A | 7.0 | 8.8 | 0.0 | 0.1 | 0.0 | 0.0 |
| 335.4 | B | 0.0 | 0.0 | 0.0 | 0.0 | 1.6 | 0.1 |
| 343.0 | B | 0.0 | 0.0 | 0.0 | 0.0 | 0.1 | 0.9 |
| 349.5 | A | 1.8 | 0.0 | 3.9 | 0.0 | 0.0 | 0.0 |
| 373.7 | A | 0.1 | 1.0 | 0.4 | 0.5 | 0.0 | 0.0 |
| 378.3 | B | 0.0 | 0.0 | 0.0 | 0.0 | 1.5 | 0.0 |
| 385.9 | A | 3.9 | 7.5 | 0.0 | 0.1 | 0.0 | 0.0 |
| 401.2 | A | 23.0 | 0.7 | 8.8 | 0.4 | 0.0 | 0.0 |
| 401.5 | B | 0.0 | 0.0 | 0.0 | 0.0 | 0.0 | 0.1 |
| 420.5 | B | 0.0 | 0.0 | 0.0 | 0.0 | 5.7 | 0.2 |
| 423.3 | A | 13.9 | 1.7 | 0.7 | 0.6 | 0.0 | 0.0 |
| 432.1 | B | 0.0 | 0.0 | 0.0 | 0.0 | 1.4 | 0.9 |
| 438.6 | A | 0.2 | 0.0 | 1.3 | 0.3 | 0.0 | 0.0 |
| 478.8 | A | 3.6 | 0.1 | 5.1 | 0.3 | 0.0 | 0.0 |
| 485.9 | B | 0.0 | 0.0 | 0.0 | 0.0 | 1.7 | 2.0 |
| 498.8 | A | 1.3 | 3.8 | 3.8 | 2.4 | 0.0 | 0.0 |
| 501.4 | B | 0.0 | 0.0 | 0.0 | 0.0 | 2.6 | 0.0 |
| 504.4 | A | 0.8 | 8.0 | 9.0 | 1.7 | 0.0 | 0.0 |
| 506.7 | B | 0.0 | 0.0 | 0.0 | 0.0 | 1.7 | 1.5 |
| 513.7 | B | 0.0 | 0.0 | 0.0 | 0.0 | 0.2 | 2.4 |
| 518.5 | A | 13.2 | 0.5 | 0.5 | 0.2 | 0.0 | 0.0 |
| 520.0 | B | 0.0 | 0.0 | 0.0 | 0.0 | 0.8 | 1.0 |
| 547.5 | B | 0.0 | 0.0 | 0.0 | 0.0 | 0.0 | 1.0 |
| 551.9 | A | 8.0 | 7.0 | 2.4 | 0.0 | 0.0 | 0.0 |
| 559.3 | A | 15.8 | 16.1 | 14.9 | 0.2 | 0.0 | 0.0 |
| 564.4 | B | 0.0 | 0.0 | 0.0 | 0.0 | 0.2 | 0.7 |
| 564.6 | A | 4.0 | 12.1 | 4.2 | 0.8 | 0.0 | 0.0 |
| 592.0 | B | 0.0 | 0.0 | 0.0 | 0.0 | 0.1 | 3.6 |
| 602.0 | A | 3.9 | 17.7 | 0.3 | 0.9 | 0.0 | 0.0 |
| 611.5 | A | 100.0 | 55.5 | 61.8 | 0.2 | 0.0 | 0.0 |
| 612.4 | B | 0.0 | 0.0 | 0.0 | 0.0 | 1.8 | 0.1 |
| 621.9 | A | 28.2 | 28.8 | 23.0 | 6.3 | 0.0 | 0.0 |
| 626.2 | B | 0.0 | 0.0 | 0.0 | 0.0 | 0.1 | 0.0 |
| 642.0 | B | 0.0 | 0.0 | 0.0 | 0.0 | 1.2 | 0.0 |
| 651.5 | A | 7.1 | 34.9 | 16.0 | 4.9 | 0.0 | 0.0 |
| 694.1 | B | 0.0 | 0.0 | 0.0 | 0.0 | 0.1 | 0.2 |
| 795.1 | A | 1.2 | 0.2 | 0.8 | 13.7 | 0.0 | 0.0 |
| 810.4 | B | 0.0 | 0.0 | 0.0 | 0.0 | 3.4 | 2.6 |
| 861.5 | B | 0.0 | 0.0 | 0.0 | 0.0 | 3.0 | 0.2 |
| 877.9 | A | 9.4 | 2.5 | 43.1 | 3.0 | 0.0 | 0.0 |
| 1013.8 | A | 57.8 | 7.1 | 13.6 | 0.4 | 0.0 | 0.0 |
| 1022.2 | B | 0.0 | 0.0 | 0.0 | 0.0 | 0.0 | 7.1 |

The polar modes' values are for transverse waves, and a geometry that makes a longitudinal or an oblique wave would shift them.

The Raman tensors are static ones, which hold for a laser well below the crystal's electronic transitions. On its k-mesh, r²SCAN+rVV10+U gives a gap of 2.77 eV and a smallest direct gap of 2.85 eV. The HSE06 run for the field gives a gap of 3.42 eV on its own mesh. The laser's 2.33 eV is 0.44 eV below the smallest calculated gap, where the approach to resonance can already strengthen some lines more than others.

These gaps are only a guide to where absorption starts, since semilocal functionals tend to make gaps too small, a k-mesh can miss the band edges, and excitons are left out. The modes' frequencies and symmetries don't depend on the laser, but the strengths are those of scattering far from resonance, and a spectrum measured with this laser may have different ones.

A band gap doesn't give the energies of any transitions within the d shell of Mn, which can lie below it. One near the laser's energy could change the lines' strengths.

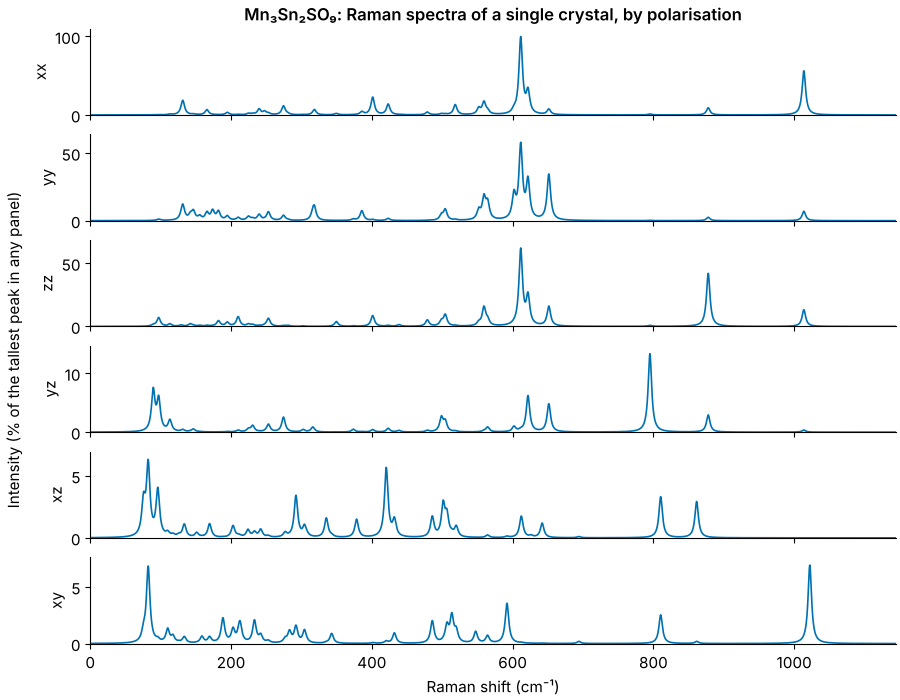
The Raman spectra of a single crystal of polymorph S1 of Mn3Sn2SO9 at 532 nm and 300 K, with resonance left out. Each panel's two letters are the Cartesian axes along which the incoming and the scattered light are polarised, and each has its own scale. Lines are drawn 6 cm⁻¹ wide.
